# The vibrations of TlPPo3

The nominal charges in TlPPo3 are Tl +1, P +5 and Po -2. These are the harmonic vibrations of its low states, in the open learned potential PET-MAD (pet-mad-s v1.6.0), an open potential that learned r²SCAN.

## S1, at 0.0 meV/atom

Harmonic phonons, in a supercell of 80 atoms: the mean frequency is 2.73 THz and the highest 13.81 THz.
This small supercell only interpolates most wave vectors, so imaginary modes in it are weak evidence of instability. They came out at q = (0, 0, 0.5), 0.66i THz (its cell is too large to follow); q = (0, 0.5, 0.5), 0.66i THz (its cell is too large to follow).
On the mesh, 0.4% of the modes came out below 0.3i THz. Imaginary modes count as real in what follows.
The zero-point energy is 17.0 meV/atom. The vibrational free energy is -93.2 meV/atom at 300 K and -538.8 at 900 K, with entropies of 6.71 and 9.96 k per atom.

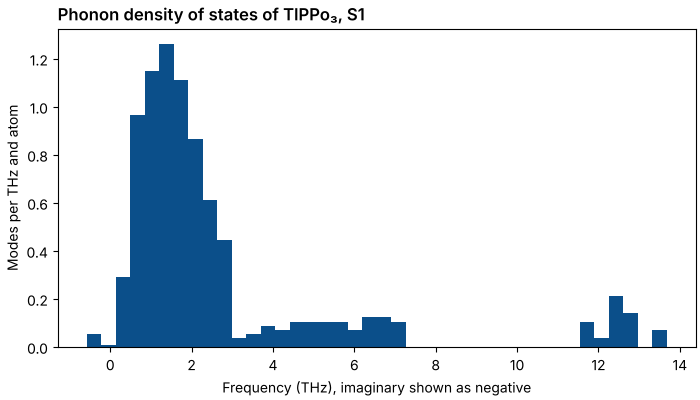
The harmonic phonon density of states of S1, from a supercell of 80 atoms in the learned potential. The mean frequency is 2.73 THz and the highest 13.68 THz.
